# Adsorption of small molecules: YbVPSe2NO13, polymorph F3

The nominal charges in YbVPSe2NO13 are Yb +3, V +5, P +5, Se +4, N +5 and O -2.

## Set-up

The slabs are cut from polymorph F3, in its state F3-1, as DFT relaxed it. Its indices are those of the surface energies.

The adsorption energy is E = E_both − E_slab − E_molecule, which is negative where the molecule binds. It bears on how the crystal takes to air, and on its use as a sensor or a catalyst.

The face is (0 1 −1), on its best cut. It is the upper side of the (0 1 −1) slab, whose other side differs and isn't searched. It is in a slab of 152 atoms whose surface cell is 9.92 by 12.41 Å at 100.5°, with one molecule in it. The sites are searched in PET-MAD, an open machine-learned potential trained on r²SCAN, with the D3 dispersion correction added. In each try the molecule is turned at random, lowered at a random place until it touches, and relaxed together with 16 of the slab's atoms. Those over 4 Å under the top are held. So are the magnetic atoms and their nearest neighbours, out to 1.15 times each one's shortest distance, where PET-OMat had relaxed them, since PET-MAD has no spin. Any binding to them is therefore unsure, in either direction. Water is also started split, as OH and H. A molecule counts as split if its own bonds have changed. After each try the molecule is taken away and the face relaxed again. If that lies over 0.05 eV under the clean face, the molecule has also set off a change of the face, and E_slab is the changed face's energy. A try doesn't count if it gains over 6 eV, if it only swaps an H with the slab, or if the molecule or a piece of it ends over 4.5 Å from the slab.

## The search

PET-MAD returned −1087.0356 eV for the clean slab, and the following for the molecules alone.

| Molecule | Energy (eV) | Bonds (Å) |
| --- | --- | --- |
| H₂O | −15.3019 | O–H 0.96, O–H 0.96 |
| CO₂ | −24.7570 | C–O 1.16, C–O 1.16 |
| CO | −16.0395 | O–C 1.13 |
| NH₃ | −20.7768 | N–H 1.01, N–H 1.01, N–H 1.01 |

### H₂O

The contacts are the shortest distance from each of the molecule's elements to the slab, and name the molecule's atom first. The height is its mean above the face's outermost atom.

| Started | Ended | Energy (eV) | E_slab (eV) | Adsorption energy (eV) | Its bonds (Å) | Closest contacts (Å) | Height (Å) | Face's largest move (Å) | Counts |
| --- | --- | --- | --- | --- | --- | --- | --- | --- | --- |
| whole | whole | −1102.8023 | −1087.0356 | −0.465 | O–H 0.96, O–H 0.97 | H–O 1.94, O–O 2.90 | 0.09 | 0.20 | yes |
| whole | whole | −1102.8005 | −1087.0356 | −0.463 | O–H 0.96, O–H 0.97 | H–O 1.96, O–O 2.92 | 0.18 | 0.22 | yes |
| whole | whole | −1102.7024 | −1087.0356 | −0.365 | O–H 0.96, O–H 0.96 | H–O 1.99, O–O 2.90 | 0.81 | 0.05 | yes |
| whole | whole | −1102.6482 | −1087.0356 | −0.311 | O–H 0.96, O–H 0.96 | H–O 2.26, O–O 2.88 | 2.27 | 0.03 | yes |
| whole | whole | −1102.6128 | −1087.0356 | −0.275 | O–H 0.96, O–H 0.96 | H–O 2.65, O–N 2.91 | 2.04 | 0.02 | yes |
| split | whole | −1102.5651 | −1087.0356 | −0.228 | O–H 0.96, O–H 0.96 | H–O 2.60, O–O 3.23 | 2.00 | 0.03 | yes |
| whole | whole | −1102.5530 | −1087.0356 | −0.215 | O–H 0.96, O–H 0.96 | H–O 2.47, O–O 3.25 | 2.03 | 0.01 | yes |
| whole | whole | −1102.5167 | −1087.0356 | −0.179 | O–H 0.96, O–H 0.96 | H–O 2.83, O–O 3.26 | 1.98 | 0.05 | yes |
| split | whole | −1102.3416 | −1087.0356 | −0.004 | O–H 0.96, O–H 0.97 | H–O 2.10, O–O 3.05 | 0.15 | 2.39 | yes |
| split | whole | −1101.6885 | −1087.0356 | 0.649 | O–H 0.97, O–H 0.98 | H–O 1.67, O–O 2.28 | −0.85 | 0.97 | yes, though still falling |
| split | split | −1101.1301 | −1087.0356 | 1.207 | O–H 0.98 | H–O 0.98, O–O 1.44 | −1.82 | 1.45 | yes |
| split | split | −1100.5059 | −1087.0356 | 1.832 | O–H 0.98 | H–O 0.98, O–O 1.43 | −1.58 | 2.38 | yes |
| split | split | −1100.3788 | −1087.0356 | 1.959 | O–H 0.99 | H–O 1.08, O–O 2.15 | −1.25 | 0.41 | yes, though still falling |
| split | split | −1100.0263 | −1087.0356 | 2.311 | O–H 0.97 | H–O 0.99, O–O 2.29 | 0.62 | 0.34 | yes, though still falling |

### CO₂

| Started | Ended | Energy (eV) | E_slab (eV) | Adsorption energy (eV) | Its bonds (Å) | Closest contacts (Å) | Height (Å) | Face's largest move (Å) | Counts |
| --- | --- | --- | --- | --- | --- | --- | --- | --- | --- |
| whole | whole | −1112.2337 | −1087.0356 | −0.441 | C–O 1.16, C–O 1.16 | O–O 2.98, C–O 3.01 | 1.23 | 0.09 | yes |
| whole | whole | −1112.1686 | −1087.0356 | −0.376 | C–O 1.16, C–O 1.16 | O–N 2.90, C–O 3.11 | 2.49 | 0.12 | yes |
| whole | whole | −1112.1578 | −1087.0356 | −0.365 | C–O 1.16, C–O 1.16 | O–O 2.90, C–O 3.42 | 1.12 | 0.07 | yes |
| whole | whole | −1112.1544 | −1087.0356 | −0.362 | C–O 1.16, C–O 1.16 | O–N 2.91, C–O 3.11 | 2.09 | 0.02 | yes |
| whole | whole | −1112.1408 | −1087.0356 | −0.348 | C–O 1.16, C–O 1.16 | C–O 2.82, O–O 2.90 | 1.98 | 0.03 | yes |
| whole | whole | −1112.1294 | −1087.0356 | −0.337 | C–O 1.16, C–O 1.16 | O–N 2.88, C–O 3.27 | 2.49 | 0.10 | yes |
| whole | whole | −1112.0785 | −1087.0356 | −0.286 | C–O 1.16, C–O 1.16 | O–O 2.96, C–O 3.11 | 2.23 | 0.05 | yes |

### CO

| Started | Ended | Energy (eV) | E_slab (eV) | Adsorption energy (eV) | Its bonds (Å) | Closest contacts (Å) | Height (Å) | Face's largest move (Å) | Counts |
| --- | --- | --- | --- | --- | --- | --- | --- | --- | --- |
| whole | whole | −1103.3181 | −1087.0356 | −0.243 | O–C 1.12 | C–O 2.93, O–O 3.41 | 2.53 | 0.03 | yes |
| whole | whole | −1103.2952 | −1087.0356 | −0.220 | O–C 1.12 | O–O 2.92, C–O 3.40 | 1.09 | 0.12 | yes |
| whole | whole | −1103.2946 | −1087.0356 | −0.220 | O–C 1.12 | C–O 3.13, O–O 3.55 | 2.34 | 0.04 | yes |
| whole | whole | −1103.2904 | −1087.0356 | −0.215 | O–C 1.13 | C–O 3.09, O–O 3.10 | 2.10 | 0.02 | yes |
| whole | whole | −1103.2826 | −1087.0356 | −0.208 | O–C 1.13 | C–O 2.98, O–O 3.09 | 2.21 | 0.03 | yes |
| whole | whole | −1103.2426 | −1087.0356 | −0.168 | O–C 1.13 | O–Yb 2.68, C–O 2.95 | −1.73 | 2.83 | yes |
| whole | whole | −1103.1943 | −1087.0356 | −0.119 | O–C 1.13 | C–O 3.35, O–O 3.64 | 2.33 | 0.02 | yes |

### NH₃

| Started | Ended | Energy (eV) | E_slab (eV) | Adsorption energy (eV) | Its bonds (Å) | Closest contacts (Å) | Height (Å) | Face's largest move (Å) | Counts |
| --- | --- | --- | --- | --- | --- | --- | --- | --- | --- |
| whole | whole | −1108.4083 | −1087.0356 | −0.596 | N–H 1.01, N–H 1.01, N–H 1.01 | H–O 2.17, N–O 2.85 | 0.39 | 0.28 | yes |
| whole | whole | −1108.1456 | −1087.0356 | −0.333 | N–H 1.01, N–H 1.01, N–H 1.01 | H–O 2.34, N–O 2.97 | 1.46 | 0.03 | yes |
| whole | whole | −1108.1244 | −1087.0356 | −0.312 | N–H 1.01, N–H 1.01, N–H 1.01 | H–O 2.43, N–O 3.36 | 2.47 | 0.03 | yes |
| whole | whole | −1108.1117 | −1087.0356 | −0.299 | N–H 1.00, N–H 1.00, N–H 1.01 | H–O 2.02, N–O 2.86 | 1.10 | 0.05 | yes |
| whole | whole | −1108.1066 | −1087.0356 | −0.294 | N–H 1.01, N–H 1.01, N–H 1.01 | H–O 2.72, N–O 2.91 | 2.17 | 0.03 | yes |
| whole | whole | −1108.1058 | −1087.0356 | −0.293 | N–H 1.01, N–H 1.01, N–H 1.01 | H–O 2.65, N–O 3.30 | 2.38 | 0.04 | yes |
| whole | whole | −1108.0736 | −1087.0356 | −0.261 | N–H 1.01, N–H 1.01, N–H 1.01 | H–O 2.75, N–O 3.44 | 2.50 | 0.01 | yes |

For the most strongly bound try, NH₃, E = −1108.4083 − (−1087.0356) − (−20.7768) = −0.596 eV. The whole search took 9 minutes on a machine with 60 CPU cores.

## Result

| Molecule | PET-MAD (eV) | Closest contacts (Å) |
| --- | --- | --- |
| NH₃ | −0.60 | H–O 2.17, N–O 2.85 |
| H₂O | −0.46 | H–O 1.94, O–O 2.90 |
| CO₂ | −0.44 | O–O 2.98, C–O 3.01 |
| CO | −0.24 | C–O 2.93, O–O 3.41 |
| H₂O, split | 1.21 | H–O 0.98, O–O 1.44 |

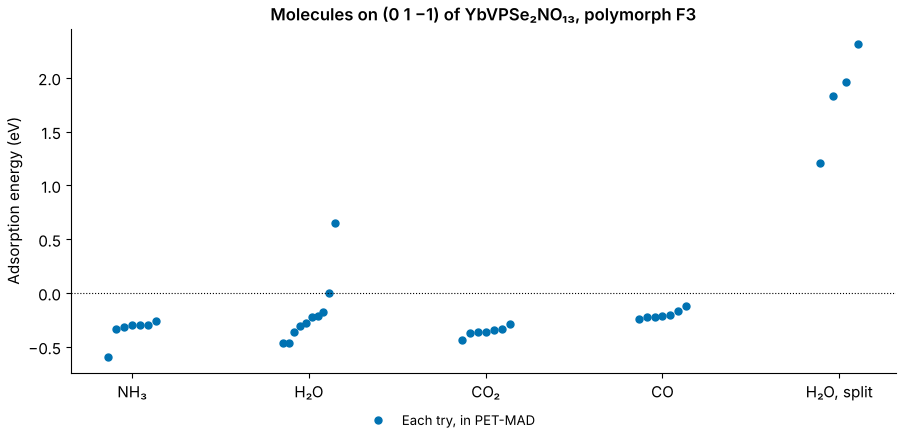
The adsorption energy at the end of each try that counts. Below zero the molecule is bound.

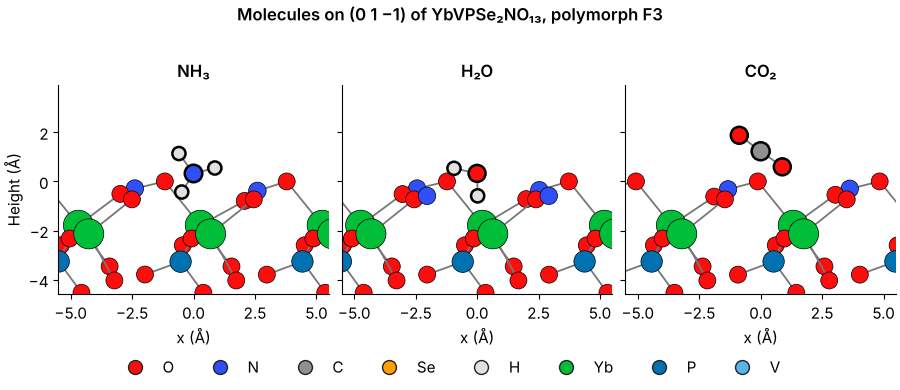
The geometries of the most strongly bound molecules in PET-MAD, seen along y, with a slice of the slab 7.2 Å deep. The molecule's atoms have heavy outlines and are drawn in front, and heights are from the face's outermost atom, which can lie outside the slice.

## Limits

These are static energies at 0 K for one molecule in each cell, with no zero-point energy or entropy. No barrier to splitting was calculated, and a search from random starts can miss the lowest site. Molecules with a spin, such as O₂, were left out, as PET-MAD has none. CO₂ was only started straight, and its lowest try stayed nearly so. Bent and bonded to the face, it might bind far more strongly. Under H₂O, split, an atom of the face moves 1.4 Å. No try has a value in DFT, so these have no error bar.

## Warnings and later runs

These are from the report's output for this calculation, and apply here too.

PET-MAD usually overbinds CO₂. On other faces, DFT bound it more weakly in 95% of 257 checks, by a median of 0.15 eV, or 28%.
